# Thermoelectric transport: LiGaPdI4, polymorph F3

The bands are VASP's, in r²SCAN, with a Hubbard U where the polymorph has one.

The nominal charges in LiGaPdI4 are Li +1, Ga +1, Pd +2 and I -1.

## Thermoelectric transport in LiGaPdI4 (F3)

The values are those of state F3-1, which stands for the polymorph. The bands, and any rates of scattering, are those of the calculation of the carriers.

### From the bands alone

The Seebeck coefficient S is the mean entropy that a carrier takes with it, over its charge. It depends on how the time between collisions changes with energy, and not on its size, so with few carriers, all of one kind, the bands nearly settle it. Rigid bands are filled to each doping. Two simple models show how much it hangs on the scattering: one time for all carriers, and a rate in proportion to the density of states, as sound waves give. σ/τ is the conductivity for each second of that one time. A mean S is tr(σS)/tr σ, in which each direction counts by its conductivity, so off-diagonal terms can put it outside the three entries shown. The second model's rate can turn the sign of S, which is that model's doing and no prediction. Where heat excites about as many carriers as the doping gives, electrons and holes cancel in S, which then hangs on the gap and on the ratio of their times.

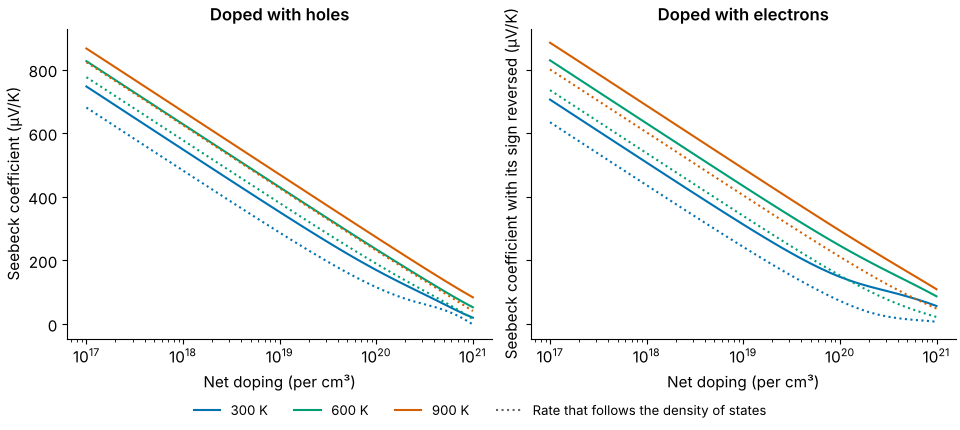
The Seebeck coefficient of LiGaPdI4 (F3) from its bands alone, for grains side by side. Solid lines give every carrier the same time between collisions, and dotted ones a rate of scattering in proportion to the density of states.

With holes, BoltzTraP2's sums give the following, with S in μV/K:

| T (K) | Net doping per cm³ | Fermi level into the band (eV) | S xx | S yy | S zz | Mean S | Mean S in the second model | σ/τ (S/(m s)) |
| --- | --- | --- | --- | --- | --- | --- | --- | --- |
| 300 | 10¹⁷ | −0.159 | +742 | +749 | +732 | +747 | +681 | 3.28×10¹⁵ |
| 300 | 3×10¹⁷ | −0.131 | +647 | +654 | +637 | +653 | +586 | 9.85×10¹⁵ |
| 300 | 10¹⁸ | −0.099 | +544 | +551 | +534 | +549 | +483 | 3.28×10¹⁶ |
| 300 | 3×10¹⁸ | −0.071 | +449 | +456 | +439 | +455 | +389 | 9.83×10¹⁶ |
| 300 | 10¹⁹ | −0.038 | +347 | +354 | +337 | +352 | +288 | 3.27×10¹⁷ |
| 300 | 3×10¹⁹ | −0.006 | +257 | +263 | +247 | +262 | +200 | 9.69×10¹⁷ |
| 300 | 10²⁰ | +0.036 | +165 | +171 | +156 | +170 | +116 | 3.11×10¹⁸ |
| 300 | 3×10²⁰ | +0.090 | +90 | +97 | +90 | +96 | +64 | 8.49×10¹⁸ |
| 300 | 10²¹ | +0.200 | +26 | +18 | +50 | +20 | −1 | 1.94×10¹⁹ |
| 600 | 10¹⁷ | −0.379 | +825 | +827 | +832 | +827 | +776 | 2.67×10¹⁵ |
| 600 | 3×10¹⁷ | −0.323 | +730 | +732 | +738 | +732 | +682 | 8.00×10¹⁵ |
| 600 | 10¹⁸ | −0.260 | +627 | +628 | +634 | +628 | +578 | 2.67×10¹⁶ |
| 600 | 3×10¹⁸ | −0.203 | +532 | +534 | +540 | +534 | +484 | 7.99×10¹⁶ |
| 600 | 10¹⁹ | −0.140 | +429 | +430 | +436 | +430 | +381 | 2.65×10¹⁷ |
| 600 | 3×10¹⁹ | −0.082 | +335 | +336 | +343 | +336 | +288 | 7.89×10¹⁷ |
| 600 | 10²⁰ | −0.012 | +234 | +234 | +246 | +235 | +190 | 2.55×10¹⁸ |
| 600 | 3×10²⁰ | +0.063 | +147 | +143 | +166 | +145 | +108 | 6.98×10¹⁸ |
| 600 | 10²¹ | +0.182 | +72 | +46 | +111 | +53 | +16 | 1.65×10¹⁹ |
| 900 | 10¹⁷ | −0.626 | +874 | +863 | +898 | +867 | +823 | 2.03×10¹⁵ |
| 900 | 3×10¹⁷ | −0.540 | +781 | +769 | +804 | +772 | +729 | 6.10×10¹⁵ |
| 900 | 10¹⁸ | −0.447 | +677 | +665 | +700 | +668 | +625 | 2.03×10¹⁶ |
| 900 | 3×10¹⁸ | −0.362 | +583 | +570 | +606 | +574 | +531 | 6.09×10¹⁶ |
| 900 | 10¹⁹ | −0.268 | +479 | +467 | +502 | +470 | +427 | 2.03×10¹⁷ |
| 900 | 3×10¹⁹ | −0.181 | +385 | +372 | +409 | +376 | +333 | 6.02×10¹⁷ |
| 900 | 10²⁰ | −0.083 | +283 | +269 | +308 | +273 | +231 | 1.95×10¹⁸ |
| 900 | 3×10²⁰ | +0.016 | +194 | +175 | +223 | +180 | +140 | 5.36×10¹⁸ |
| 900 | 10²¹ | +0.150 | +109 | +75 | +143 | +84 | +41 | 1.32×10¹⁹ |

With four different tenths of the k-points left out of the fit, the mean S at 300 K and 10¹⁹ holes per cm³ is +351.5, +352.3, +351.7 and +352.1.

With electrons, BoltzTraP2's sums give the following, with S in μV/K:

| T (K) | Net doping per cm³ | Fermi level into the band (eV) | S xx | S yy | S zz | Mean S | Mean S in the second model | σ/τ (S/(m s)) |
| --- | --- | --- | --- | --- | --- | --- | --- | --- |
| 300 | 10¹⁷ | −0.146 | −715 | −706 | −686 | −706 | −635 | 2.53×10¹⁵ |
| 300 | 3×10¹⁷ | −0.118 | −620 | −612 | −591 | −611 | −540 | 7.59×10¹⁵ |
| 300 | 10¹⁸ | −0.087 | −517 | −508 | −488 | −508 | −437 | 2.53×10¹⁶ |
| 300 | 3×10¹⁸ | −0.058 | −423 | −415 | −394 | −414 | −343 | 7.57×10¹⁶ |
| 300 | 10¹⁹ | −0.024 | −322 | −314 | −292 | −313 | −243 | 2.51×10¹⁷ |
| 300 | 3×10¹⁹ | +0.009 | −236 | −228 | −204 | −227 | −156 | 7.36×10¹⁷ |
| 300 | 10²⁰ | +0.057 | −156 | −151 | −122 | −148 | −73 | 2.30×10¹⁸ |
| 300 | 3×10²⁰ | +0.117 | −106 | −110 | −85 | −105 | −24 | 6.15×10¹⁸ |
| 300 | 10²¹ | +0.203 | −50 | −63 | −63 | −57 | −7 | 1.66×10¹⁹ |
| 600 | 10¹⁷ | −0.363 | −832 | −835 | −809 | −829 | −736 | 1.99×10¹⁵ |
| 600 | 3×10¹⁷ | −0.306 | −737 | −741 | −714 | −735 | −641 | 5.96×10¹⁵ |
| 600 | 10¹⁸ | −0.244 | −634 | −637 | −610 | −631 | −537 | 1.99×10¹⁶ |
| 600 | 3×10¹⁸ | −0.187 | −539 | −543 | −516 | −537 | −443 | 5.95×10¹⁶ |
| 600 | 10¹⁹ | −0.123 | −436 | −440 | −413 | −434 | −340 | 1.97×10¹⁷ |
| 600 | 3×10¹⁹ | −0.064 | −344 | −348 | −322 | −342 | −248 | 5.85×10¹⁷ |
| 600 | 10²⁰ | +0.005 | −247 | −253 | −230 | −247 | −153 | 1.87×10¹⁸ |
| 600 | 3×10²⁰ | +0.079 | −166 | −176 | −161 | −169 | −79 | 5.13×10¹⁸ |
| 600 | 10²¹ | +0.181 | −78 | −93 | −100 | −87 | −22 | 1.35×10¹⁹ |
| 900 | 10¹⁷ | −0.613 | −882 | −890 | −880 | −885 | −801 | 1.51×10¹⁵ |
| 900 | 3×10¹⁷ | −0.528 | −787 | −797 | −786 | −791 | −706 | 4.52×10¹⁵ |
| 900 | 10¹⁸ | −0.434 | −684 | −693 | −682 | −687 | −603 | 1.50×10¹⁶ |
| 900 | 3×10¹⁸ | −0.349 | −589 | −599 | −588 | −592 | −508 | 4.51×10¹⁶ |
| 900 | 10¹⁹ | −0.255 | −485 | −495 | −484 | −489 | −405 | 1.50×10¹⁷ |
| 900 | 3×10¹⁹ | −0.169 | −391 | −401 | −391 | −395 | −311 | 4.46×10¹⁷ |
| 900 | 10²⁰ | −0.071 | −289 | −300 | −292 | −294 | −212 | 1.45×10¹⁸ |
| 900 | 3×10²⁰ | +0.025 | −199 | −211 | −207 | −205 | −127 | 4.04×10¹⁸ |
| 900 | 10²¹ | +0.150 | −101 | −115 | −123 | −110 | −49 | 1.08×10¹⁹ |

With four different tenths of the k-points left out of the fit, the mean S at 300 K and 10¹⁹ electrons per cm³ is −312.8, −314.1, −313.9 and −313.4.

### Limits

The error bar on a Seebeck coefficient from the bands alone is its largest change when a tenth of the k-points is left out of the fit. That covers the sampling alone, and not the functional or the model. Along [1 0 0] and [0 −1 2] the holes' mass is over 3, so their motion that way would be by hopping, and band transport's values along it aren't to be believed. Two of the holes' bands meet within 0.1 eV of the edge. The series rounds such a crossing, which can move the mass by more than its error bar. Spin–orbit coupling is left out of F3-1, though heavy elements make up much of a band edge in the run that relaxed the cell, so that side's mass is uncertain. No power factor is given. It would need the static permittivity and the elastic constants of this cell from DFT. The bands are taken as rigid, and as they are at 0 K. Whether the crystal can be doped so far, or survives these temperatures, isn't decided here.
